# The orderings of KRbTa3AuO9 on framework F1

The nominal charges in KRbTa3AuO9 are K +1, Rb +1, Ta +5, Au +1 and O -2. This lists ways in which its elements can be arranged on one framework, each relaxed, atoms and cell together. These energies come from a learned interatomic potential, not from DFT, and are for static structures at zero pressure.

Framework F1 was taken from state S1. In its cell of 60 atoms, K, Rb and Au share sites, which gives 34650 arrangements. With the shared sites taken as alike it has space group P-1, and 2 symmetry operations map the cell on itself. 2065 distinct ones were relaxed. A lattice cluster expansion proposed most of them, by importance sampling, but every energy is the potential's own. In 1861 the atoms left the framework as they relaxed. Most random orderings don't keep this framework.

The mean cell, in Å and degrees: a 9.485, b 9.906, c 11.619, α 101.9, β 90.0, γ 118.5
Its other atoms, in fractional coordinates:
Ta 0.027 0.556 0.734
Ta 0.409 0.826 0.787
Ta 0.591 0.174 0.213
Ta 0.325 0.152 0.953
Ta 0.675 0.848 0.047
Ta 0.049 0.100 0.134
Ta 0.270 0.543 0.535
Ta 0.973 0.444 0.266
Ta 0.343 0.190 0.405
Ta 0.730 0.457 0.465
Ta 0.951 0.900 0.866
Ta 0.657 0.810 0.595
O 0.898 0.051 0.989
O 0.911 0.426 0.826
O 0.867 0.492 0.596
O 0.992 0.737 0.790
O 0.578 0.959 0.686
O 0.769 0.335 0.155
O 0.761 0.748 0.924
O 0.546 0.281 0.528
O 0.442 0.131 0.088
O 0.371 0.993 0.850
O 0.487 0.326 0.923
O 0.461 0.663 0.674
O 0.539 0.337 0.326
O 0.513 0.674 0.077
O 0.558 0.869 0.912
O 0.629 0.007 0.150
O 0.239 0.252 0.076
O 0.454 0.719 0.472
O 0.422 0.041 0.314
O 0.231 0.665 0.845
O 0.133 0.508 0.404
O 0.008 0.263 0.210
O 0.089 0.574 0.174
O 0.102 0.949 0.011
O 0.226 0.722 0.638
O 0.214 0.053 0.495
O 0.180 0.113 0.273
O 0.319 0.376 0.476
O 0.880 0.567 0.363
O 0.141 0.094 0.838
O 0.120 0.433 0.637
O 0.859 0.906 0.162
O 0.820 0.887 0.727
O 0.681 0.624 0.524
O 0.786 0.947 0.505
O 0.774 0.278 0.362
The shared sites:
1 0.725 0.180 0.914
2 0.566 0.125 0.611
3 0.813 0.565 0.040
4 0.579 0.482 0.749
5 0.421 0.518 0.251
6 0.187 0.435 0.960
7 0.434 0.875 0.389
8 0.275 0.820 0.086
9 0.215 0.887 0.568
10 0.944 0.849 0.352
11 0.056 0.151 0.648
12 0.785 0.113 0.432

Each line gives the elements on the shared sites in that order, the space group before relaxing if it isn't P1, the number of arrangements that symmetry makes the same as this one, the relaxed volume in Å³/atom, and the energy in meV per atom above the lowest state of KRbTa3AuO9 that the search found. These are the 100 lowest of the 2065, in no order.

Au Rb K Au Rb Au Rb K K Rb Au K, ×2, 15.62, +2.3, left the framework
Rb Au K K Rb Rb Au K Au Rb K Au, ×2, 15.64, +2.8
Au Rb K Au K Au Rb K Rb K Au Rb, ×2, 15.63, +2.5, left the framework
Rb K Au K Au Rb K Au Rb Au Rb K, ×2, 15.63, +2.8, left the framework
K Au K Rb Rb K Au Rb Au K Rb Au, ×2, 15.65, +3.1
Au Rb Rb Au K K K K Au Rb Rb Au, ×2, 15.65, +3.1, left the framework
Au K Rb Au Rb Au Rb Rb K K Au K, ×2, 15.64, +2.9, left the framework
Au K Rb Au Rb K K K Au Rb Rb Au, ×2, 15.64, +3.5, left the framework
Rb Au Rb K K Rb Au Rb Au K K Au, P-1, ×1, 15.60, +1.1
Rb Rb Au Rb Au K Rb Au K Au K K, ×2, 15.64, +3.0, left the framework
Au Rb Rb Au K Au Rb K K Rb Au K, ×2, 15.64, +3.2, left the framework
Au K Rb Au Rb Au Rb K K Rb Au K, ×2, 15.62, +2.3, left the framework
Au Rb Rb Au K K K Rb Au Rb K Au, ×2, 15.64, +3.5, left the framework
K Au Rb Rb K K Au Rb Au Rb K Au, ×2, 15.64, +2.8
K Rb Au K Au Rb K Au Rb Au K Rb, ×2, 15.63, +2.7, left the framework
Rb Au K K Rb Rb Au Rb Au K K Au, ×2, 15.62, +1.8
Au K Rb Au Rb K K Rb Au Rb K Au, ×2, 15.62, +3.6, left the framework
K Rb Au Rb Au K Rb Au Rb Au K K, ×2, 15.65, +3.2, left the framework
Au K K Au K Au Rb Rb K Rb Au Rb, ×2, 15.58, +0.8, left the framework
Rb Au K Rb K K Au Rb Au Rb K Au, ×2, 15.67, +3.6
Au Rb K Au K Au K Rb K Rb Au Rb, ×2, 15.64, +2.9, left the framework
Au Rb K Au Rb Au K Rb Rb K Au K, ×2, 15.65, +3.1, left the framework
Au Rb K Au K Au Rb Rb Rb K Au K, ×2, 15.60, +2.1, left the framework
K Au Rb K Rb Rb Au Rb Au K K Au, ×2, 15.58, +0.7
K Rb Au Rb Au Rb K Au Rb Au K K, ×2, 15.65, +3.2, left the framework
Rb Au Rb K Rb K Au K Au K Rb Au, ×2, 15.64, +2.9
Au K Rb Au Rb Au K K Rb Rb Au K, ×2, 15.63, +2.8, left the framework
Rb Au Rb Rb Rb K Au K Au K K Au, ×2, 15.59, +1.4
K Au K Rb K Rb Au K Au Rb Rb Au, ×2, 15.65, +3.5
K Rb Au K Au Rb K Au Rb Au Rb K, ×2, 15.62, +2.3, left the framework
Au K Rb Au K Au Rb K Rb Rb Au K, ×2, 15.59, +1.8, left the framework
K Au K Rb K Rb Au Rb Au K Rb Au, ×2, 15.64, +2.8
Au K Rb Au K Au Rb Rb Rb K Au K, ×2, 15.60, +2.1, left the framework
Rb K Au Rb Au K Rb Au Rb Au K K, ×2, 15.67, +3.6, left the framework
Au K Rb Au Rb Au K Rb Rb K Au K, ×2, 15.64, +3.1, left the framework
K Au Rb Rb Rb Rb Au K Au K K Au, P-1, ×1, 15.54, 0.0
Rb K Au K Au Rb K Au Rb Au K Rb, ×2, 15.65, +3.1, left the framework
K Au Rb K Rb Rb Au K Au K Rb Au, ×2, 15.59, +1.8
Au Rb K Au K Au Rb K Rb Rb Au K, ×2, 15.59, +1.7, left the framework
K Au Rb K Rb Rb Au K Au Rb K Au, ×2, 15.59, +1.7
Rb K Au K Au Rb Rb Au K Au Rb K, ×2, 15.65, +3.5, left the framework
Au Rb K Au Rb Au K K Rb Rb Au K, ×2, 15.63, +2.8, left the framework
Au K K Au Rb Au Rb K Rb Rb Au K, ×2, 15.58, +0.8, left the framework
K Au Rb K K Rb Au Rb Au Rb K Au, ×2, 15.62, +2.3
K Rb Au Rb Au K K Au Rb Au K Rb, ×2, 15.62, +1.7, left the framework
K Au K K Rb Rb Au K Au Rb Rb Au, ×2, 15.65, +3.7
K K Au Rb Au K Rb Au Rb Au K Rb, ×2, 15.67, +3.5, left the framework
Rb Au K Rb Rb K Au Rb Au K K Au, P-1, ×1, 15.63, +2.1
K K Rb K Au Rb K Au Au Rb Rb Au, ×2, 15.63, +3.7, left the framework
Au K K Au Rb Au K Rb Rb Rb Au K, ×2, 15.59, +1.2, left the framework
K Rb Au K Au K K Au Rb Au Rb Rb, ×2, 15.58, +0.7, left the framework
Au K K Au Rb Au Rb Rb K K Au Rb, ×2, 15.62, +1.8, left the framework
Rb Au Rb Rb K K Au K Au K Rb Au, ×2, 15.64, +2.9
K Au Rb Rb K Rb Au Rb Au K K Au, ×2, 15.58, +0.8
Au K Rb Au Rb Au K K K Rb Au Rb, ×2, 15.65, +3.2, left the framework
K Au Rb K K Rb Au Rb Au K Rb Au, ×2, 15.62, +2.3
Au Rb K Au Au K Rb Au Rb K K Rb, P-1, ×1, 15.61, +3.6, left the framework
K Rb Au Rb Au Rb K Au K Au K Rb, ×2, 15.64, +2.9, left the framework
Rb Au K K Rb K Au Rb Au Rb K Au, ×2, 15.67, +3.5
Au Rb Rb Au K Au Rb K Rb K Au K, ×2, 15.65, +3.5, left the framework
Rb Rb Au Rb Au K K Au K Au K Rb, ×2, 15.60, +1.4, left the framework
K Au Rb K K Rb Au K Au Rb Rb Au, P-1, ×1, 15.63, +3.3
Rb K Au K Au K Rb Au K Au Rb Rb, ×2, 15.60, +2.2, left the framework
Rb Au Rb K K K Au Rb Au K Rb Au, ×2, 15.66, +3.2
Au K Rb Au Rb Au K Rb K K Au Rb, ×2, 15.67, +3.5, left the framework
Rb Au K Rb Rb K Au K Au K Rb Au, ×2, 15.65, +3.1
Rb Rb Au K Au K K Au K Au Rb Rb, ×2, 15.54, 0.0, left the framework
Rb Rb Au K Au K Rb Au Rb Au K K, ×2, 15.64, +2.8, left the framework
Rb K Au Rb Au K K Au Rb Au Rb K, ×2, 15.62, +1.6, left the framework
Au Rb K Au Rb Au K K K Rb Au Rb, ×2, 15.65, +3.2, left the framework
Au Rb Rb Au Au K Rb Au K Rb K K, ×2, 15.62, +3.7, left the framework
K Au K K Rb Rb Au Rb Au K Rb Au, ×2, 15.64, +3.0
Rb Au Rb K K K Au Rb Au Rb K Au, ×2, 15.66, +3.2
Au Rb K Au K Au Rb K K Rb Au Rb, ×2, 15.62, +2.3, left the framework
K Au Rb Rb Rb K Au K Au Rb K Au, ×2, 15.60, +2.1
Au Rb Rb Au Rb K K K Au Rb K Au, ×2, 15.64, +3.6, left the framework
Au K K Au Rb Au K K Rb Rb Au Rb, ×2, 15.61, +1.8, left the framework
Au Rb Rb Au K K Rb K Au Rb K Au, ×2, 15.63, +3.7, left the framework
Rb K Au K Au Rb K Au K Au Rb Rb, ×2, 15.60, +2.1, left the framework
Au Rb K Au K Au K K Rb Rb Au Rb, ×2, 15.64, +2.9, left the framework
Rb Rb Au Rb Au K K Au K Au Rb K, ×2, 15.58, +0.7, left the framework
Rb K Au K Au K K Au Rb Au Rb Rb, ×2, 15.59, +1.4, left the framework
Rb K Au Rb Au K K Au Rb Au K Rb, ×2, 15.63, +2.2, left the framework
K Au Rb Rb Rb K Au K Au K Rb Au, ×2, 15.60, +2.2
Au K Rb Au K Au Rb Rb K Rb Au K, ×2, 15.59, +1.7, left the framework
Au K Rb Au Rb Au K Rb K Rb Au K, ×2, 15.62, +2.5, left the framework
Rb Rb Au K Au Rb K Au Rb Au K K, ×2, 15.63, +2.8, left the framework
Rb Au K Rb K Rb Au Rb Au K K Au, ×2, 15.62, +1.6
Au K Rb Au K Au K K Rb Rb Au Rb, ×2, 15.64, +3.0, left the framework
K K Au Rb Au Rb K Au Rb Au K Rb, ×2, 15.68, +3.6, left the framework
Au K Rb Au K K K Rb Au Rb Rb Au, ×2, 15.64, +3.6, left the framework
K Au Rb K Rb K Au Rb Au Rb K Au, ×2, 15.63, +2.5
K Rb Au Rb Au K K Au Rb Au Rb K, ×2, 15.60, +1.1, left the framework
Au Rb K Au K Au K Rb Rb K Au Rb, ×2, 15.65, +3.1, left the framework
K Rb Au Rb Au K Rb Au K Au K Rb, ×2, 15.64, +2.8, left the framework
Au Rb K Au Rb Au K Rb K Rb Au K, ×2, 15.63, +2.7, left the framework
K Au Rb K Rb K Au Rb Au K Rb Au, ×2, 15.64, +2.7
Au Rb K Au K Au Rb Rb K Rb Au K, ×2, 15.59, +1.8, left the framework
Au K K Au K Au Rb Rb Rb K Au Rb, ×2, 15.59, +1.2, left the framework
K Au Rb Rb Rb K Au Rb Au K K Au, ×2, 15.59, +1.2

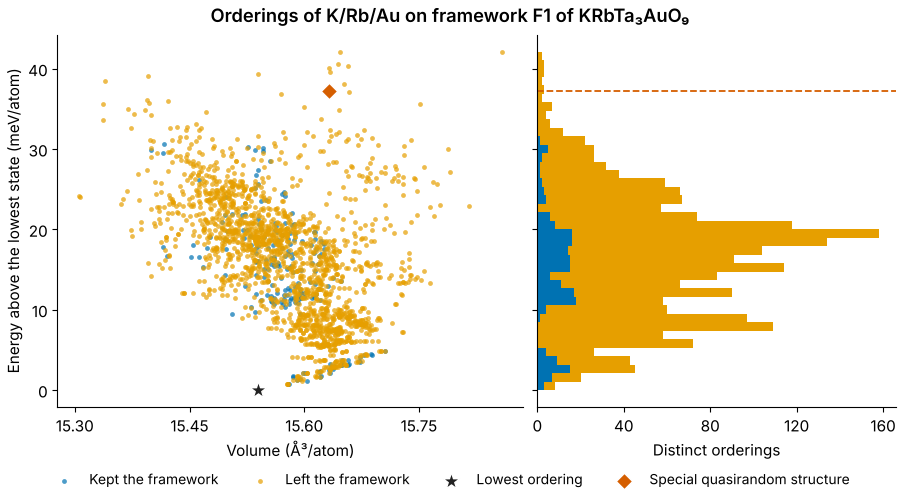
A sample of 2,065 orderings of K/Rb/Au in the 60-atom cell of framework F1, weighted towards low energies, lies from 0.0 to +42.1 meV/atom once relaxed. The special quasirandom structure lies at +37.2. In 1,861 the atoms left the framework.
